# Bound pairs of defects: K6CaPbSe4O12F2, polymorph F1

The nominal charges in K6CaPbSe4O12F2 are K +1, Ca +2, Pb +2, Se +4, O -2 and F -1.

Defects of opposite charge attract, and two antisites that undo each other can sit side by side. So the cheapest neutral exchanges or pairs of vacancies were put in one cell and relaxed, the first on its chosen site and the second on the nearest site of its kind. A vacancy near its own interstitial wasn't tried. Such a pair may heal, but where it doesn't it can be much cheaper than the two apart. Such a cell is neutral, but its dipole still meets its images. That is taken away as for two point charges, of the size that the two have when apart, in the static permittivity, and half of it joins the error bar, taken at their nominal charges if those are larger.

The supercell of 104 atoms, the settings of VASP's r²SCAN+rVV10, the formation energy and the crystal's chemical potentials are those of the native point defects. There the perfect cell's energy was −1104.6211 eV, and HSE06's band edges gave E_v = −1.049 eV and a gap of 5.24 eV.

## The Ca-on-Pb antisite with the Pb-on-Ca antisite

The two sites are 3.84 Å apart in the perfect crystal. VASP printed this energy after each step of the relaxation, in eV, and then these last iterations.

```
   1 F= -.11025092E+04 E0= -.11025092E+04  d E =-.182136E-41
   1 F= -.11032693E+04 E0= -.11032693E+04  d E =-.110327E+04
   2 F= -.11032567E+04 E0= -.11032567E+04  d E =-.110326E+04
   3 F= -.11034743E+04 E0= -.11034743E+04  d E =-.110347E+04
   4 F= -.11032909E+04 E0= -.11032909E+04  d E =-.110329E+04
   5 F= -.11037106E+04 E0= -.11037106E+04  d E =-.110371E+04
   6 F= -.11036041E+04 E0= -.11036041E+04  d E =-.110360E+04
   7 F= -.11038122E+04 E0= -.11038122E+04  d E =-.110381E+04
   8 F= -.11038371E+04 E0= -.11038371E+04  d E =-.110384E+04
   9 F= -.11038711E+04 E0= -.11038711E+04  d E =-.110387E+04
  10 F= -.11038807E+04 E0= -.11038807E+04  d E =-.110388E+04
  11 F= -.11038920E+04 E0= -.11038920E+04  d E =-.110389E+04
  12 F= -.11039184E+04 E0= -.11039184E+04  d E =-.110392E+04
  13 F= -.11039168E+04 E0= -.11039168E+04  d E =-.110392E+04
  14 F= -.11039392E+04 E0= -.11039392E+04  d E =-.110394E+04
  15 F= -.11039332E+04 E0= -.11039332E+04  d E =-.110393E+04
  16 F= -.11039521E+04 E0= -.11039521E+04  d E =-.110395E+04
  17 F= -.11039180E+04 E0= -.11039180E+04  d E =-.110392E+04
  18 F= -.11039723E+04 E0= -.11039723E+04  d E =-.110397E+04
  19 F= -.11039824E+04 E0= -.11039824E+04  d E =-.110398E+04
  20 F= -.11039851E+04 E0= -.11039851E+04  d E =-.110399E+04
  21 F= -.11040011E+04 E0= -.11040011E+04  d E =-.110400E+04
  22 F= -.11040096E+04 E0= -.11040096E+04  d E =-.110401E+04
  23 F= -.11040334E+04 E0= -.11040334E+04  d E =-.110403E+04
  24 F= -.11040181E+04 E0= -.11040181E+04  d E =-.110402E+04
  25 F= -.11040138E+04 E0= -.11040138E+04  d E =-.110401E+04
  26 F= -.11040292E+04 E0= -.11040292E+04  d E =-.110403E+04
  27 F= -.11040346E+04 E0= -.11040346E+04  d E =-.110403E+04
  28 F= -.11040368E+04 E0= -.11040368E+04  d E =-.110404E+04
  29 F= -.11040646E+04 E0= -.11040646E+04  d E =-.110406E+04
  30 F= -.11040578E+04 E0= -.11040578E+04  d E =-.110406E+04
  31 F= -.11040641E+04 E0= -.11040641E+04  d E =-.110406E+04
  32 F= -.11040628E+04 E0= -.11040628E+04  d E =-.110406E+04
  33 F= -.11040822E+04 E0= -.11040822E+04  d E =-.110408E+04
  34 F= -.11040780E+04 E0= -.11040780E+04  d E =-.110408E+04
  35 F= -.11040977E+04 E0= -.11040977E+04  d E =-.110410E+04
  36 F= -.11040886E+04 E0= -.11040886E+04  d E =-.110409E+04
  37 F= -.11041092E+04 E0= -.11041092E+04  d E =-.110411E+04
  38 F= -.11040864E+04 E0= -.11040864E+04  d E =-.110409E+04
  39 F= -.11041209E+04 E0= -.11041209E+04  d E =-.110412E+04
  40 F= -.11041123E+04 E0= -.11041123E+04  d E =-.110411E+04
  41 F= -.11041238E+04 E0= -.11041238E+04  d E =-.110412E+04
  42 F= -.11041099E+04 E0= -.11041099E+04  d E =-.110411E+04
  43 F= -.11041258E+04 E0= -.11041258E+04  d E =-.110413E+04
  44 F= -.11041143E+04 E0= -.11041143E+04  d E =-.110411E+04
  45 F= -.11041278E+04 E0= -.11041278E+04  d E =-.110413E+04
  46 F= -.11041194E+04 E0= -.11041194E+04  d E =-.110412E+04
  47 F= -.11041287E+04 E0= -.11041287E+04  d E =-.110413E+04
  48 F= -.11041242E+04 E0= -.11041242E+04  d E =-.110412E+04
   1 F= -.11041241E+04 E0= -.11041241E+04  d E =-.124251E-14

       N       E                     dE             d eps       ncg     rms          rms(c)
DAV:   1    -0.110412420722E+04   -0.11041E+04   -0.11840E-03   584   0.106E-01    0.528E-02
DAV:   2    -0.110412410565E+04    0.10157E-03   -0.46410E-04   464   0.600E-02    0.259E-02
DAV:   3    -0.110412412579E+04   -0.20140E-04   -0.48776E-04   480   0.472E-02    0.201E-02
DAV:   4    -0.110412412378E+04    0.20049E-05   -0.87017E-05   400   0.308E-02
   1 F= -.11041241E+04 E0= -.11041241E+04  d E =-.124251E-14

  free  energy   TOTEN  =     -1104.12412378 eV
  energy  without entropy=    -1104.12412378  energy(sigma->0) =    -1104.12412378
```

With the other k-point the same atoms gave this.

```
   1 F= -.11041132E+04 E0= -.11041132E+04  d E =-.276727E-57
```

Among the native defects, the two relaxed states gave these values.

| State | E_defect − E_perfect (eV) | Far atoms' constant (V) | E_corr (eV) | E_f against the pure elements, at E_F = 0 (eV) |
|---|---|---|---|---|
| Ca-on-Pb antisite at 0 | 44.611 | 0.000 | 0.000 | −4.54 |
| Pb-on-Ca antisite at 0 | −44.174 | 0.000 | 0.000 | 4.98 |

The pair's cell lies −1104.1241 − (−1104.6211) = 0.497 eV from the perfect one, and its largest force ended at 0.178 eV/Å. The relaxation and the second sampling of k took 96 min of wall time on 16 CPU cores. Far apart the two are cheapest at charges 0 and 0, where they cost (44.611) + (0.000) + (−44.174) + (0.000) = 0.437 eV, counting each one's difference and its correction. Their binding energy is 0.437 − (0.497) = −0.06 ± 0.02 eV, where a positive value means that they attract. The error bar covers the k-points, the corrections and the three relaxations, and leaves out strain between images and the functional. An exchange adds and removes nothing, so the pair costs 0.50 eV under any conditions.

## The K-on-Pb antisite with the Pb-on-K antisite

The two sites are 3.51 Å apart in the perfect crystal. VASP printed this energy after each step of the relaxation, in eV, and then these last iterations.

```
   1 F= -.11032284E+04 E0= -.11032284E+04  d E =-.319207E-15
   1 F= -.11039931E+04 E0= -.11039931E+04  d E =-.110399E+04
   2 F= -.11037204E+04 E0= -.11037204E+04  d E =-.110372E+04
   3 F= -.11041586E+04 E0= -.11041586E+04  d E =-.110416E+04
   4 F= -.11041076E+04 E0= -.11041076E+04  d E =-.110411E+04
   5 F= -.11042230E+04 E0= -.11042230E+04  d E =-.110422E+04
   6 F= -.11041735E+04 E0= -.11041735E+04  d E =-.110417E+04
   7 F= -.11042457E+04 E0= -.11042457E+04  d E =-.110425E+04
   8 F= -.11042430E+04 E0= -.11042430E+04  d E =-.110424E+04
   9 F= -.11042576E+04 E0= -.11042576E+04  d E =-.110426E+04
  10 F= -.11042582E+04 E0= -.11042582E+04  d E =-.110426E+04
  11 F= -.11042644E+04 E0= -.11042644E+04  d E =-.110426E+04
  12 F= -.11042617E+04 E0= -.11042617E+04  d E =-.110426E+04
  13 F= -.11042719E+04 E0= -.11042719E+04  d E =-.110427E+04
  14 F= -.11042639E+04 E0= -.11042639E+04  d E =-.110426E+04
  15 F= -.11042753E+04 E0= -.11042753E+04  d E =-.110428E+04
  16 F= -.11042671E+04 E0= -.11042671E+04  d E =-.110427E+04
  17 F= -.11042817E+04 E0= -.11042817E+04  d E =-.110428E+04
  18 F= -.11042666E+04 E0= -.11042666E+04  d E =-.110427E+04
  19 F= -.11042861E+04 E0= -.11042861E+04  d E =-.110429E+04
  20 F= -.11042777E+04 E0= -.11042777E+04  d E =-.110428E+04
  21 F= -.11042904E+04 E0= -.11042904E+04  d E =-.110429E+04
  22 F= -.11042843E+04 E0= -.11042843E+04  d E =-.110428E+04
  23 F= -.11042930E+04 E0= -.11042930E+04  d E =-.110429E+04
  24 F= -.11042874E+04 E0= -.11042874E+04  d E =-.110429E+04
  25 F= -.11042961E+04 E0= -.11042961E+04  d E =-.110430E+04
  26 F= -.11042934E+04 E0= -.11042934E+04  d E =-.110429E+04
  27 F= -.11042980E+04 E0= -.11042980E+04  d E =-.110430E+04
  28 F= -.11042941E+04 E0= -.11042941E+04  d E =-.110429E+04
  29 F= -.11042990E+04 E0= -.11042990E+04  d E =-.110430E+04
  30 F= -.11042967E+04 E0= -.11042967E+04  d E =-.110430E+04
  31 F= -.11043000E+04 E0= -.11043000E+04  d E =-.110430E+04
  32 F= -.11042961E+04 E0= -.11042961E+04  d E =-.110430E+04
   1 F= -.11042960E+04 E0= -.11042960E+04  d E =-.123548E-14

       N       E                     dE             d eps       ncg     rms          rms(c)
DAV:   1    -0.110429605045E+04   -0.11043E+04   -0.31314E-04   448   0.645E-02    0.230E-02
DAV:   2    -0.110429603651E+04    0.13935E-04   -0.11935E-04   400   0.342E-02    0.166E-02
DAV:   3    -0.110429603299E+04    0.35239E-05   -0.10983E-04   400   0.307E-02    0.676E-03
DAV:   4    -0.110429603639E+04   -0.34008E-05   -0.42385E-05   400   0.219E-02
   1 F= -.11042960E+04 E0= -.11042960E+04  d E =-.123548E-14

  free  energy   TOTEN  =     -1104.29603639 eV
  energy  without entropy=    -1104.29603639  energy(sigma->0) =    -1104.29603639
```

With the other k-point the same atoms gave this.

```
   1 F= -.11042913E+04 E0= -.11042913E+04  d E =-.776611E-40
```

Among the native defects, the two relaxed states gave these values.

| State | E_defect − E_perfect (eV) | Far atoms' constant (V) | E_corr (eV) | E_f against the pure elements, at E_F = 0 (eV) |
|---|---|---|---|---|
| K-on-Pb antisite at −1 | 49.984 | 0.164 | 0.291 | 1.13 |
| Pb-on-K antisite at +1 | −49.993 | −0.146 | 0.274 | −0.58 |

The pair's cell lies −1104.2960 − (−1104.6211) = 0.325 eV from the perfect one, and its largest force ended at 0.127 eV/Å. The relaxation and the second sampling of k took 61 min of wall time on 16 CPU cores. Far apart the two are cheapest at charges −1 and +1, where they cost (49.984) + (0.291) + (−49.993) + (0.274) = 0.555 eV, counting each one's difference and its correction. Two such point charges attract by 0.352 eV among their images and by 0.319 eV alone, so +0.033 eV is added to the pair's cell. Their binding energy is 0.555 − (0.358) = 0.20 ± 0.08 eV, where a positive value means that they attract. The error bar covers the k-points, the corrections and the three relaxations, and leaves out strain between images and the functional. An exchange adds and removes nothing, so the pair costs 0.36 eV under any conditions.

## The Ca-on-K antisite with the K-on-Ca antisite

The two sites are 4.72 Å apart in the perfect crystal. VASP printed this energy after each step of the relaxation, in eV, and then these last iterations.

```
   1 F= -.11007123E+04 E0= -.11007123E+04  d E =-.131239E-23
   1 F= -.11029701E+04 E0= -.11029701E+04  d E =-.110297E+04
   2 F= -.11029748E+04 E0= -.11029748E+04  d E =-.110297E+04
   3 F= -.11032797E+04 E0= -.11032797E+04  d E =-.110328E+04
   4 F= -.11032440E+04 E0= -.11032440E+04  d E =-.110324E+04
   5 F= -.11037556E+04 E0= -.11037556E+04  d E =-.110376E+04
   6 F= -.11033197E+04 E0= -.11033197E+04  d E =-.110332E+04
   7 F= -.11038952E+04 E0= -.11038952E+04  d E =-.110390E+04
   8 F= -.11037562E+04 E0= -.11037562E+04  d E =-.110376E+04
   9 F= -.11039541E+04 E0= -.11039541E+04  d E =-.110395E+04
  10 F= -.11039386E+04 E0= -.11039386E+04  d E =-.110394E+04
  11 F= -.11039725E+04 E0= -.11039725E+04  d E =-.110397E+04
  12 F= -.11039758E+04 E0= -.11039758E+04  d E =-.110398E+04
  13 F= -.11040171E+04 E0= -.11040171E+04  d E =-.110402E+04
  14 F= -.11039791E+04 E0= -.11039791E+04  d E =-.110398E+04
  15 F= -.11040406E+04 E0= -.11040406E+04  d E =-.110404E+04
  16 F= -.11040448E+04 E0= -.11040448E+04  d E =-.110404E+04
  17 F= -.11040449E+04 E0= -.11040449E+04  d E =-.110404E+04
  18 F= -.11040538E+04 E0= -.11040538E+04  d E =-.110405E+04
  19 F= -.11040527E+04 E0= -.11040527E+04  d E =-.110405E+04
  20 F= -.11040582E+04 E0= -.11040582E+04  d E =-.110406E+04
  21 F= -.11040588E+04 E0= -.11040588E+04  d E =-.110406E+04
  22 F= -.11040633E+04 E0= -.11040633E+04  d E =-.110406E+04
  23 F= -.11040620E+04 E0= -.11040620E+04  d E =-.110406E+04
  24 F= -.11040669E+04 E0= -.11040669E+04  d E =-.110407E+04
  25 F= -.11040648E+04 E0= -.11040648E+04  d E =-.110406E+04
  26 F= -.11040682E+04 E0= -.11040682E+04  d E =-.110407E+04
  27 F= -.11040635E+04 E0= -.11040635E+04  d E =-.110406E+04
  28 F= -.11040695E+04 E0= -.11040695E+04  d E =-.110407E+04
  29 F= -.11040634E+04 E0= -.11040634E+04  d E =-.110406E+04
  30 F= -.11040707E+04 E0= -.11040707E+04  d E =-.110407E+04
  31 F= -.11040668E+04 E0= -.11040668E+04  d E =-.110407E+04
   1 F= -.11040668E+04 E0= -.11040668E+04  d E =-.151118E-33

       N       E                     dE             d eps       ncg     rms          rms(c)
DAV:   1    -0.110406681376E+04   -0.11041E+04   -0.23955E-04   416   0.572E-02    0.196E-02
DAV:   2    -0.110406680370E+04    0.10061E-04   -0.10488E-04   400   0.317E-02    0.152E-02
DAV:   3    -0.110406679635E+04    0.73472E-05   -0.60937E-05   400   0.253E-02    0.492E-03
DAV:   4    -0.110406679945E+04   -0.31026E-05   -0.29753E-05   384   0.162E-02
   1 F= -.11040668E+04 E0= -.11040668E+04  d E =-.151118E-33

  free  energy   TOTEN  =     -1104.06679945 eV
  energy  without entropy=    -1104.06679945  energy(sigma->0) =    -1104.06679945
```

With the other k-point the same atoms gave this.

```
   1 F= -.11040706E+04 E0= -.11040706E+04  d E =-.151179E-18
```

Among the native defects, the two relaxed states gave these values.

| State | E_defect − E_perfect (eV) | Far atoms' constant (V) | E_corr (eV) | E_f against the pure elements, at E_F = 0 (eV) |
|---|---|---|---|---|
| Ca-on-K antisite at +1 | −5.499 | −0.070 | 0.197 | −5.31 |
| K-on-Ca antisite at −1 | 5.792 | 0.080 | 0.207 | 6.01 |

The pair's cell lies −1104.0668 − (−1104.6211) = 0.554 eV from the perfect one, and its largest force ended at 0.198 eV/Å. The relaxation and the second sampling of k took 55 min of wall time on 16 CPU cores. Far apart the two are cheapest at charges +1 and −1, where they cost (−5.499) + (0.197) + (5.792) + (0.207) = 0.697 eV, counting each one's difference and its correction. Two such point charges attract by 0.255 eV among their images and by 0.237 eV alone, so +0.018 eV is added to the pair's cell. Their binding energy is 0.697 − (0.572) = 0.13 ± 0.10 eV, where a positive value means that they attract. The error bar covers the k-points, the corrections and the three relaxations, and leaves out strain between images and the functional. An exchange adds and removes nothing, so the pair costs 0.57 eV under any conditions.

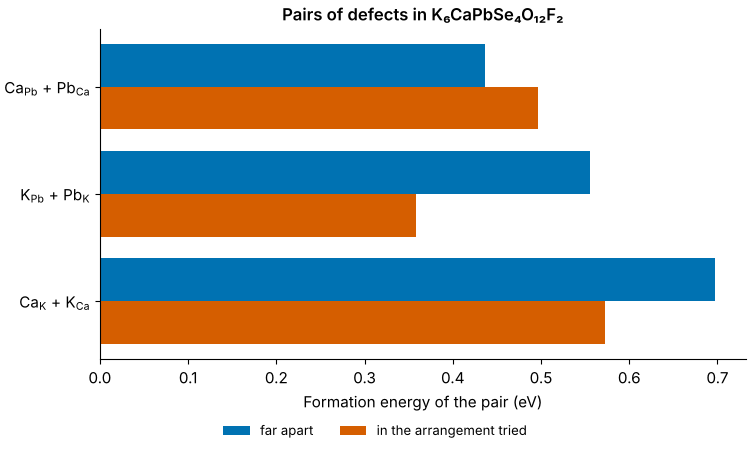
Each neutral pair's formation energy with its two defects far apart, and with the second on the nearest site of its kind to the first one's chosen site, which needn't be the closest pair in the crystal. The difference is their binding energy. A subscript is the site.

One arrangement of each pair was tried: the first defect on its chosen site, and the second on the nearest to that, which needn't be its own best. Another may bind more strongly.
